# Growing a film: the amorphous limit and substrates: K2Na5Li19Cu4Ag2Cl32, polymorph F2

The nominal charges in K2Na5Li19Cu4Ag2Cl32 are K +1, Na +1, Li +1, Cu +1, Ag +1 and Cl -1.

Five copies of S1, of 128 atoms each, were melted in the learned potential at 1200 K, which is superheated and no melting point, and held there for 8 ps. Each liquid was relaxed as it stood, and also cooled from 900 to 240 K at 20.6 K/ps and then relaxed.

To melt it, the crystal was expanded and heated in steps. The slowest element's mean square displacement in each step, as the median of the five, and then in each held liquid over its second half:
```
1200 K  5.09 Å²
in the liquids: 14.5 18.1 3.9 13.6 14.0 Å²
```

Energies in meV/atom at 0 K. Strongest Bragg peak (S1 has 0.81; above 0.5 not counted as a glass). Share of the nominal anions bonded to another one.
```
melt  quench   E - E(S1)  V/V(S1)  Bragg peak  paired anions
   1  at once      +56.7     1.03        0.14           0.00
   2  at once      +62.6     1.03        0.23           0.00
   3  at once      +61.1     1.01        0.16           0.00
   4  at once      +62.0     1.06        0.17           0.00
   5  at once      +54.9     1.01        0.25           0.00
   1  cooled       +41.7     0.99        0.17           0.00
   2  cooled       +41.0     0.99        0.21           0.00
   3  cooled       +39.2     0.98        0.19           0.00
   4  cooled       +39.0     0.99        0.19           0.00
   5  cooled       +34.9     0.98        0.20           0.00
at once: 5 glasses, lowest +54.9, mean +59.5, standard deviation 3.4
cooled: 5 glasses, lowest +34.9, mean +39.2, standard deviation 2.6
```

The samples are small and were cooled in picoseconds, so a real amorphous film would lie lower, and the limit is an upper bound. The standard deviation is between melts, and leaves out the error of the potential. Only lattices were compared, with nothing calculated of the interface or of reactions at it. Matches in large cells often arise by chance.

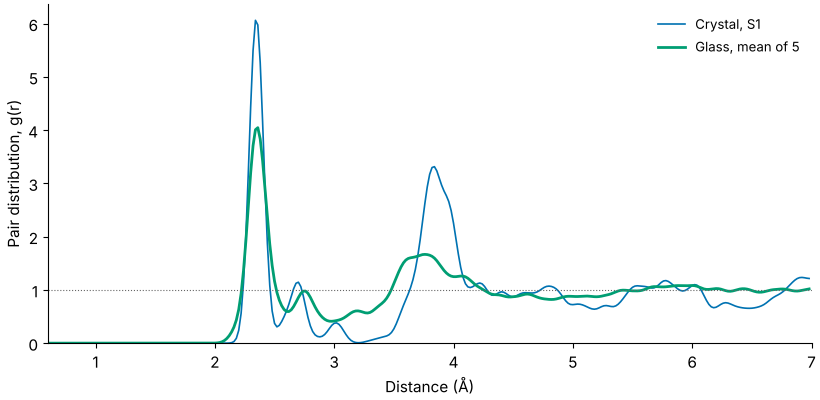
The pair distribution of all atoms in S1 and in the cooled glasses, broadened by 0.05 Å.

Each close polymorph's matches follow. Planes are indexed in the conventional cell on the first line, and a positive strain stretches the film.

```
F2: P1, a b c 9.729 10.345 13.326, angles 68.0 78.9 74.9, from DFT, at this ordering's positions with shared sites taken as one
substrates that match: 0 of 29
```

```
F1: P1, a b c 9.437 12.217 13.588, angles 69.1 71.8 84.8, from DFT, at this ordering's positions with shared sites taken as one
substrate  face        film plane  cells, film:substrate  area (Å²)  film's strains (%)
MgO        (0 0 1)     (0 0 1)                      1:13      113.9  +0.38 -1.15
substrates that match: 1 of 29
```

```
S334: P1, a b c 12.153 12.180 12.476, angles 70.7 60.9 60.4, from DFT
substrates that match: 0 of 29
```

```
S587: P1, a b c 12.142 12.171 12.439, angles 61.1 70.2 60.7, from DFT
substrates that match: 0 of 29
```

```
S1309: P1, a b c 9.395 12.293 13.590, angles 69.2 71.2 84.2, from DFT
substrate  face        film plane  cells, film:substrate  area (Å²)  film's strains (%)
MgO        (0 0 1)     (0 0 1)                      1:13      113.9  +0.80 -1.64
substrates that match: 1 of 29
```

```
S1131: P1, a b c 9.428 12.247 13.531, angles 70.3 71.2 84.9, from DFT
substrate  face        film plane  cells, film:substrate  area (Å²)  film's strains (%)
MgO        (0 0 1)     (0 0 1)                      1:13      113.9  +0.17 -1.10
substrates that match: 1 of 29
```

Those substrates' conventional cells, in Å, as relaxed in r²SCAN+rVV10:
```
MgO      Fm-3m     4.187 4.187 4.187
```
